# Local structure and the atoms' vibrations: Na8Li7Ga7Cu8Br30, polymorph S4

The nominal charges in Na8Li7Ga7Cu8Br30 are Na +1, Li +1, Ga +1, Cu +1 and Br -1.

The phonons here are calculated in the learned interatomic potential that was used for the structure search.

Total scattering and X-ray absorption fine structure see distances between atoms, blurred by vibration. Neighbours tend to move together, so the blur is less than their separate motions would give. For two atoms joined by the unit vector d, the mean square relative displacement is σ² = d·U₁·d + d·U₂·d − 2⟨(d·u₁)(d·u₂)⟩, where U is an atom's own mean square displacement and the last term is summed over all the phonons with their phases.

## Polymorph S4

The phonons are the learned potential's, from a supercell of 1800 atoms and a mesh of 8×6×6 wave vectors. Distances are those of its static structure, with no thermal expansion.

### Near contacts

Each row is a set of contacts that symmetry makes equal, in the first shell of its two elements. Two elements are listed if their shortest distance is within 1.25 times the larger of their nearest-neighbour distances. A shell ends at the widest gap in their distances that begins within 1.35 times the shortest. σ² is in Å². The last column is the share of the two atoms' separate motion at 300 K that their moving together removes.

| Pair | Length (Å) | In the primitive cell | σ² at 20 K | σ² at 100 K | σ² at 200 K | σ² at 300 K | σ² at 450 K | σ² at 600 K | Correlation |
| --- | --- | --- | --- | --- | --- | --- | --- | --- | --- |
| Li–Br | 2.525 | 1 | 0.0082 | 0.0093 | 0.0121 | 0.0159 | 0.0221 | 0.0287 | 68% |
| Li–Br | 2.526 | 1 | 0.0083 | 0.0096 | 0.0128 | 0.0170 | 0.0238 | 0.0309 | 61% |
| Li–Br | 2.532 | 1 | 0.0107 | 0.0119 | 0.0163 | 0.0220 | 0.0313 | 0.0409 | 65% |
| Li–Br | 2.547 | 1 | 0.0096 | 0.0108 | 0.0146 | 0.0194 | 0.0275 | 0.0359 | 63% |
| Li–Br | 2.567 | 1 | 0.0107 | 0.0117 | 0.0160 | 0.0216 | 0.0307 | 0.0401 | 70% |
| Li–Br | 2.582 | 1 | 0.0119 | 0.0136 | 0.0194 | 0.0267 | 0.0383 | 0.0503 | 60% |
| Li–Br | 2.585 | 1 | 0.0104 | 0.0117 | 0.0160 | 0.0216 | 0.0307 | 0.0402 | 60% |
| Li–Br | 2.598 | 1 | 0.0122 | 0.0142 | 0.0206 | 0.0285 | 0.0410 | 0.0538 | 61% |
| Li–Br | 2.617 | 1 | 0.0149 | 0.0208 | 0.0336 | 0.0478 | 0.0700 | 0.0926 | 62% |
| Li–Br | 2.622 | 1 | 0.0105 | 0.0129 | 0.0185 | 0.0254 | 0.0365 | 0.0478 | 60% |
| Li–Br | 2.636 | 1 | 0.0116 | 0.0133 | 0.0189 | 0.0259 | 0.0372 | 0.0488 | 58% |
| Li–Br | 2.646 | 1 | 0.0138 | 0.0169 | 0.0257 | 0.0360 | 0.0523 | 0.0690 | 50% |
| Li–Br | 2.650 | 1 | 0.0107 | 0.0132 | 0.0191 | 0.0263 | 0.0378 | 0.0496 | 55% |
| Li–Br | 2.661 | 1 | 0.0140 | 0.0171 | 0.0261 | 0.0367 | 0.0533 | 0.0703 | 54% |
| Li–Br | 2.664 | 1 | 0.0153 | 0.0201 | 0.0320 | 0.0454 | 0.0664 | 0.0878 | 50% |
| Li–Br | 2.675 | 1 | 0.0121 | 0.0149 | 0.0221 | 0.0307 | 0.0443 | 0.0583 | 52% |
| Li–Br | 2.678 | 1 | 0.0114 | 0.0147 | 0.0220 | 0.0306 | 0.0443 | 0.0582 | 40% |
| Li–Br | 2.683 | 1 | 0.0137 | 0.0165 | 0.0250 | 0.0350 | 0.0508 | 0.0669 | 48% |
| Li–Br | 2.687 | 1 | 0.0126 | 0.0161 | 0.0244 | 0.0341 | 0.0495 | 0.0652 | 37% |
| Li–Br | 2.692 | 1 | 0.0144 | 0.0177 | 0.0273 | 0.0384 | 0.0559 | 0.0737 | 56% |
| Li–Br | 2.698 | 1 | 0.0128 | 0.0161 | 0.0244 | 0.0341 | 0.0494 | 0.0651 | 41% |
| Li–Br | 2.702 | 1 | 0.0128 | 0.0166 | 0.0254 | 0.0357 | 0.0518 | 0.0683 | 48% |
| Li–Br | 2.713 | 1 | 0.0126 | 0.0181 | 0.0288 | 0.0408 | 0.0595 | 0.0785 | 38% |
| Li–Br | 2.728 | 1 | 0.0149 | 0.0193 | 0.0305 | 0.0432 | 0.0631 | 0.0833 | 35% |
| Li–Br | 2.756 | 1 | 0.0156 | 0.0217 | 0.0352 | 0.0502 | 0.0736 | 0.0974 | 33% |
| Li–Br | 2.763 | 1 | 0.0220 | 0.0367 | 0.0647 | 0.0945 | 0.1399 | 0.1858 | 28% |
| Li–Br | 2.769 | 1 | 0.0159 | 0.0283 | 0.0488 | 0.0707 | 0.1044 | 0.1384 | 22% |
| Li–Br | 2.773 | 1 | 0.0295 | 0.0650 | 0.1212 | 0.1792 | 0.2670 | 0.3552 | 30% |
| Li–Br | 2.842 | 1 | 0.0175 | 0.0302 | 0.0522 | 0.0758 | 0.1120 | 0.1485 | 15% |
| Li–Br | 2.852 | 1 | 0.0151 | 0.0243 | 0.0409 | 0.0589 | 0.0867 | 0.1148 | 12% |
| Li–Br | 2.879 | 1 | 0.0174 | 0.0280 | 0.0476 | 0.0689 | 0.1017 | 0.1348 | 12% |
| Li–Br | 2.909 | 1 | 0.0333 | 0.0785 | 0.1481 | 0.2196 | 0.3277 | 0.4361 | −4% |
| Li–Br | 2.928 | 1 | 0.0399 | 0.1100 | 0.2111 | 0.3141 | 0.4694 | 0.6251 | −29% |
| Li–Br | 2.989 | 1 | 0.0175 | 0.0289 | 0.0495 | 0.0717 | 0.1058 | 0.1403 | 6% |
| Li–Br | 2.991 | 1 | 0.0297 | 0.0649 | 0.1210 | 0.1789 | 0.2666 | 0.3546 | −8% |
| Na–Cu | 3.410 | 1 | 0.0092 | 0.0176 | 0.0320 | 0.0470 | 0.0698 | 0.0928 | 26% |
| Na–Cu | 3.424 | 1 | 0.0099 | 0.0208 | 0.0384 | 0.0566 | 0.0842 | 0.1120 | 35% |
| Na–Cu | 3.476 | 1 | 0.0092 | 0.0183 | 0.0333 | 0.0490 | 0.0729 | 0.0968 | 30% |
| Na–Br | 2.767 | 1 | 0.0048 | 0.0059 | 0.0089 | 0.0124 | 0.0180 | 0.0237 | 74% |
| Na–Br | 2.802 | 1 | 0.0050 | 0.0064 | 0.0099 | 0.0139 | 0.0202 | 0.0267 | 70% |
| Na–Br | 2.817 | 1 | 0.0053 | 0.0068 | 0.0106 | 0.0150 | 0.0219 | 0.0289 | 71% |
| Na–Br | 2.822 | 1 | 0.0055 | 0.0072 | 0.0113 | 0.0161 | 0.0236 | 0.0311 | 71% |
| Na–Br | 2.824 | 1 | 0.0054 | 0.0069 | 0.0109 | 0.0154 | 0.0225 | 0.0297 | 65% |
| Na–Br | 2.832 | 1 | 0.0055 | 0.0071 | 0.0112 | 0.0159 | 0.0232 | 0.0307 | 70% |
| Na–Br | 2.841 | 1 | 0.0056 | 0.0073 | 0.0117 | 0.0166 | 0.0243 | 0.0322 | 65% |
| Na–Br | 2.849 | 1 | 0.0057 | 0.0074 | 0.0118 | 0.0168 | 0.0246 | 0.0326 | 62% |
| Na–Br | 2.873 | 1 | 0.0058 | 0.0080 | 0.0130 | 0.0187 | 0.0274 | 0.0362 | 67% |
| Na–Br | 2.885 | 1 | 0.0061 | 0.0083 | 0.0136 | 0.0194 | 0.0285 | 0.0377 | 63% |
| Na–Br | 2.887 | 1 | 0.0061 | 0.0083 | 0.0135 | 0.0194 | 0.0285 | 0.0377 | 62% |
| Na–Br | 2.888 | 1 | 0.0059 | 0.0084 | 0.0137 | 0.0197 | 0.0289 | 0.0383 | 58% |
| Na–Br | 2.896 | 1 | 0.0059 | 0.0082 | 0.0135 | 0.0193 | 0.0283 | 0.0375 | 56% |
| Na–Br | 2.903 | 1 | 0.0062 | 0.0088 | 0.0145 | 0.0209 | 0.0307 | 0.0406 | 57% |
| Na–Br | 2.911 | 1 | 0.0067 | 0.0094 | 0.0157 | 0.0226 | 0.0333 | 0.0441 | 56% |
| Na–Br | 2.911 | 1 | 0.0072 | 0.0104 | 0.0176 | 0.0255 | 0.0376 | 0.0499 | 60% |
| Na–Br | 2.912 | 1 | 0.0065 | 0.0091 | 0.0151 | 0.0218 | 0.0320 | 0.0424 | 60% |
| Na–Br | 2.914 | 1 | 0.0066 | 0.0095 | 0.0159 | 0.0229 | 0.0338 | 0.0448 | 60% |
| Na–Br | 2.915 | 1 | 0.0063 | 0.0089 | 0.0147 | 0.0212 | 0.0312 | 0.0413 | 57% |
| Na–Br | 2.919 | 1 | 0.0064 | 0.0089 | 0.0148 | 0.0213 | 0.0314 | 0.0415 | 56% |
| Na–Br | 2.921 | 1 | 0.0069 | 0.0097 | 0.0163 | 0.0236 | 0.0348 | 0.0461 | 65% |
| Na–Br | 2.930 | 1 | 0.0071 | 0.0100 | 0.0169 | 0.0244 | 0.0359 | 0.0476 | 59% |
| Na–Br | 2.935 | 1 | 0.0064 | 0.0095 | 0.0160 | 0.0230 | 0.0340 | 0.0450 | 55% |
| Na–Br | 2.935 | 1 | 0.0069 | 0.0100 | 0.0168 | 0.0243 | 0.0358 | 0.0475 | 54% |
| Na–Br | 2.936 | 1 | 0.0073 | 0.0111 | 0.0192 | 0.0278 | 0.0411 | 0.0546 | 62% |
| Na–Br | 2.940 | 1 | 0.0071 | 0.0103 | 0.0175 | 0.0253 | 0.0374 | 0.0496 | 52% |
| Na–Br | 2.941 | 1 | 0.0078 | 0.0117 | 0.0202 | 0.0294 | 0.0435 | 0.0578 | 62% |
| Na–Br | 2.954 | 1 | 0.0070 | 0.0104 | 0.0176 | 0.0255 | 0.0376 | 0.0498 | 52% |
| Na–Br | 2.954 | 1 | 0.0071 | 0.0104 | 0.0177 | 0.0257 | 0.0379 | 0.0502 | 57% |
| Na–Br | 2.965 | 1 | 0.0070 | 0.0106 | 0.0182 | 0.0264 | 0.0390 | 0.0517 | 56% |
| Na–Br | 2.972 | 1 | 0.0075 | 0.0112 | 0.0192 | 0.0279 | 0.0413 | 0.0547 | 58% |
| Na–Br | 2.981 | 1 | 0.0079 | 0.0118 | 0.0204 | 0.0297 | 0.0439 | 0.0582 | 56% |
| Na–Br | 2.982 | 1 | 0.0072 | 0.0107 | 0.0182 | 0.0264 | 0.0389 | 0.0516 | 55% |
| Na–Br | 2.986 | 1 | 0.0076 | 0.0114 | 0.0196 | 0.0285 | 0.0421 | 0.0558 | 59% |
| Na–Br | 2.994 | 1 | 0.0079 | 0.0125 | 0.0219 | 0.0320 | 0.0474 | 0.0628 | 45% |
| Na–Br | 2.995 | 1 | 0.0075 | 0.0119 | 0.0207 | 0.0301 | 0.0445 | 0.0590 | 50% |
| Na–Br | 2.997 | 1 | 0.0080 | 0.0126 | 0.0221 | 0.0322 | 0.0477 | 0.0633 | 50% |
| Na–Br | 3.011 | 1 | 0.0083 | 0.0134 | 0.0236 | 0.0344 | 0.0510 | 0.0677 | 56% |
| Na–Br | 3.011 | 1 | 0.0078 | 0.0126 | 0.0220 | 0.0321 | 0.0475 | 0.0631 | 42% |
| Na–Br | 3.026 | 1 | 0.0091 | 0.0151 | 0.0271 | 0.0397 | 0.0589 | 0.0782 | 40% |
| Na–Br | 3.042 | 1 | 0.0085 | 0.0143 | 0.0253 | 0.0371 | 0.0550 | 0.0730 | 37% |
| Na–Br | 3.055 | 1 | 0.0092 | 0.0166 | 0.0299 | 0.0440 | 0.0653 | 0.0868 | 37% |
| Na–Br | 3.064 | 1 | 0.0088 | 0.0150 | 0.0268 | 0.0392 | 0.0582 | 0.0773 | 32% |
| Na–Br | 3.084 | 1 | 0.0088 | 0.0147 | 0.0262 | 0.0383 | 0.0569 | 0.0756 | 41% |
| Na–Br | 3.123 | 1 | 0.0099 | 0.0192 | 0.0351 | 0.0518 | 0.0771 | 0.1025 | 25% |
| Na–Br | 3.132 | 1 | 0.0095 | 0.0175 | 0.0319 | 0.0469 | 0.0697 | 0.0926 | 25% |
| Na–Br | 3.171 | 1 | 0.0111 | 0.0234 | 0.0435 | 0.0643 | 0.0959 | 0.1275 | 15% |
| Na–Br | 3.206 | 1 | 0.0121 | 0.0267 | 0.0501 | 0.0742 | 0.1107 | 0.1473 | 12% |
| Na–Br | 3.375 | 1 | 0.0156 | 0.0435 | 0.0837 | 0.1246 | 0.1863 | 0.2481 | −5% |
| Cu–Cu | 2.476 | 1 | 0.0032 | 0.0040 | 0.0064 | 0.0091 | 0.0133 | 0.0176 | 78% |
| Ga–Cu | 2.397 | 1 | 0.0030 | 0.0043 | 0.0070 | 0.0099 | 0.0146 | 0.0193 | 81% |
| Ga–Cu | 2.419 | 1 | 0.0027 | 0.0034 | 0.0053 | 0.0075 | 0.0110 | 0.0145 | 80% |
| Ga–Cu | 2.436 | 1 | 0.0027 | 0.0034 | 0.0054 | 0.0076 | 0.0110 | 0.0145 | 76% |
| Ga–Cu | 2.447 | 1 | 0.0030 | 0.0039 | 0.0062 | 0.0088 | 0.0129 | 0.0170 | 79% |
| Ga–Cu | 2.458 | 1 | 0.0032 | 0.0048 | 0.0081 | 0.0116 | 0.0171 | 0.0227 | 75% |
| Ga–Cu | 2.548 | 1 | 0.0046 | 0.0086 | 0.0156 | 0.0228 | 0.0339 | 0.0451 | 66% |
| Cu–Br | 2.360 | 1 | 0.0025 | 0.0031 | 0.0048 | 0.0067 | 0.0098 | 0.0129 | 88% |
| Cu–Br | 2.370 | 1 | 0.0026 | 0.0032 | 0.0050 | 0.0071 | 0.0103 | 0.0136 | 87% |
| Cu–Br | 2.378 | 1 | 0.0026 | 0.0032 | 0.0049 | 0.0069 | 0.0101 | 0.0133 | 92% |
| Cu–Br | 2.407 | 1 | 0.0030 | 0.0043 | 0.0070 | 0.0101 | 0.0148 | 0.0196 | 80% |
| Cu–Br | 2.409 | 1 | 0.0030 | 0.0040 | 0.0065 | 0.0093 | 0.0136 | 0.0180 | 86% |
| Cu–Br | 2.412 | 1 | 0.0029 | 0.0039 | 0.0062 | 0.0089 | 0.0130 | 0.0172 | 86% |
| Cu–Br | 2.415 | 1 | 0.0029 | 0.0039 | 0.0063 | 0.0089 | 0.0131 | 0.0173 | 84% |
| Cu–Br | 2.421 | 1 | 0.0031 | 0.0046 | 0.0076 | 0.0110 | 0.0162 | 0.0214 | 80% |
| Cu–Br | 2.422 | 1 | 0.0027 | 0.0033 | 0.0051 | 0.0072 | 0.0104 | 0.0138 | 81% |
| Cu–Br | 2.431 | 1 | 0.0031 | 0.0041 | 0.0067 | 0.0096 | 0.0142 | 0.0187 | 81% |
| Cu–Br | 2.433 | 1 | 0.0029 | 0.0036 | 0.0057 | 0.0081 | 0.0118 | 0.0156 | 81% |
| Cu–Br | 2.441 | 1 | 0.0029 | 0.0038 | 0.0062 | 0.0088 | 0.0129 | 0.0170 | 79% |
| Cu–Br | 2.447 | 1 | 0.0031 | 0.0041 | 0.0067 | 0.0095 | 0.0140 | 0.0185 | 79% |
| Cu–Br | 2.451 | 1 | 0.0034 | 0.0049 | 0.0081 | 0.0118 | 0.0173 | 0.0229 | 78% |
| Cu–Br | 2.467 | 1 | 0.0033 | 0.0047 | 0.0079 | 0.0113 | 0.0167 | 0.0221 | 77% |
| Cu–Br | 2.467 | 1 | 0.0036 | 0.0055 | 0.0094 | 0.0136 | 0.0200 | 0.0266 | 76% |
| Cu–Br | 2.498 | 1 | 0.0039 | 0.0062 | 0.0109 | 0.0158 | 0.0234 | 0.0311 | 71% |
| Cu–Br | 2.501 | 1 | 0.0040 | 0.0066 | 0.0116 | 0.0169 | 0.0251 | 0.0333 | 76% |
| Cu–Br | 2.535 | 1 | 0.0047 | 0.0088 | 0.0160 | 0.0235 | 0.0349 | 0.0464 | 67% |
| Cu–Br | 2.542 | 1 | 0.0046 | 0.0084 | 0.0151 | 0.0222 | 0.0330 | 0.0438 | 63% |
| Cu–Br | 2.553 | 1 | 0.0049 | 0.0092 | 0.0167 | 0.0246 | 0.0366 | 0.0487 | 59% |
| Cu–Br | 2.563 | 1 | 0.0049 | 0.0096 | 0.0176 | 0.0260 | 0.0386 | 0.0513 | 66% |
| Cu–Br | 2.591 | 1 | 0.0057 | 0.0123 | 0.0229 | 0.0339 | 0.0506 | 0.0673 | 54% |
| Cu–Br | 2.646 | 1 | 0.0074 | 0.0192 | 0.0368 | 0.0547 | 0.0817 | 0.1088 | 42% |
| Cu–Br | 2.695 | 1 | 0.0081 | 0.0214 | 0.0412 | 0.0614 | 0.0917 | 0.1222 | 33% |
| Ga–Br | 2.527 | 1 | 0.0027 | 0.0035 | 0.0055 | 0.0078 | 0.0115 | 0.0151 | 79% |
| Ga–Br | 2.528 | 1 | 0.0026 | 0.0034 | 0.0054 | 0.0077 | 0.0112 | 0.0148 | 78% |
| Ga–Br | 2.572 | 1 | 0.0030 | 0.0043 | 0.0071 | 0.0102 | 0.0149 | 0.0198 | 77% |
| Ga–Br | 2.629 | 1 | 0.0035 | 0.0053 | 0.0092 | 0.0133 | 0.0196 | 0.0260 | 69% |
| Ga–Br | 2.655 | 1 | 0.0040 | 0.0070 | 0.0124 | 0.0182 | 0.0270 | 0.0359 | 57% |
| Ga–Br | 2.657 | 1 | 0.0041 | 0.0076 | 0.0136 | 0.0200 | 0.0297 | 0.0394 | 57% |
| Ga–Br | 2.658 | 1 | 0.0037 | 0.0062 | 0.0109 | 0.0158 | 0.0235 | 0.0311 | 65% |
| Ga–Br | 2.691 | 1 | 0.0035 | 0.0052 | 0.0089 | 0.0129 | 0.0191 | 0.0253 | 78% |
| Ga–Br | 2.701 | 1 | 0.0041 | 0.0072 | 0.0130 | 0.0190 | 0.0282 | 0.0375 | 55% |
| Ga–Br | 2.712 | 1 | 0.0043 | 0.0082 | 0.0150 | 0.0220 | 0.0327 | 0.0435 | 50% |
| Ga–Br | 2.759 | 1 | 0.0047 | 0.0089 | 0.0163 | 0.0241 | 0.0358 | 0.0476 | 57% |
| Ga–Br | 2.791 | 1 | 0.0050 | 0.0103 | 0.0191 | 0.0282 | 0.0420 | 0.0559 | 53% |
| Ga–Br | 2.796 | 1 | 0.0051 | 0.0103 | 0.0191 | 0.0282 | 0.0420 | 0.0559 | 45% |
| Ga–Br | 2.832 | 1 | 0.0053 | 0.0107 | 0.0198 | 0.0293 | 0.0436 | 0.0580 | 59% |
| Ga–Br | 2.920 | 1 | 0.0058 | 0.0125 | 0.0235 | 0.0347 | 0.0518 | 0.0689 | 37% |
| Ga–Br | 2.974 | 1 | 0.0051 | 0.0103 | 0.0191 | 0.0282 | 0.0421 | 0.0559 | 61% |
| Ga–Br | 3.005 | 1 | 0.0055 | 0.0108 | 0.0201 | 0.0296 | 0.0442 | 0.0588 | 52% |
| Ga–Br | 3.010 | 1 | 0.0055 | 0.0114 | 0.0212 | 0.0314 | 0.0468 | 0.0623 | 55% |
| Ga–Br | 3.010 | 1 | 0.0055 | 0.0110 | 0.0204 | 0.0301 | 0.0449 | 0.0597 | 45% |
| Ga–Br | 3.023 | 1 | 0.0059 | 0.0129 | 0.0242 | 0.0359 | 0.0535 | 0.0713 | 70% |

Where a shell is narrow, a measurement sees its thermal σ² and the static variance of its lengths added together. By kind, and split at any gap of over 0.2 Å, these are:

| Pair | Contacts in the primitive cell | Mean length (Å) | Static variance (Å²) | Thermal σ² at 20 K (Å²) | At 300 K | Range of lengths (Å) | Range of σ² at 300 K |
| --- | --- | --- | --- | --- | --- | --- | --- |
| Li–Br | 35 | 2.705 | 0.0158 | 0.0155 | 0.0606 | 2.525 to 2.991 | 0.0159 to 0.3141 |
| Na–Cu | 3 | 3.437 | 0.0008 | 0.0094 | 0.0509 | 3.410 to 3.476 | 0.0470 to 0.0566 |
| Na–Br | 49 | 2.959 | 0.0123 | 0.0074 | 0.0299 | 2.767 to 3.375 | 0.0124 to 0.1246 |
| Cu–Cu | 1 | 2.476 | 0.0000 | 0.0032 | 0.0091 | 2.476 to 2.476 | 0.0091 to 0.0091 |
| Ga–Cu | 6 | 2.451 | 0.0023 | 0.0032 | 0.0114 | 2.397 to 2.548 | 0.0075 to 0.0228 |
| Cu–Br | 25 | 2.474 | 0.0071 | 0.0038 | 0.0171 | 2.360 to 2.695 | 0.0067 to 0.0614 |
| Ga–Br | 20 | 2.772 | 0.0267 | 0.0044 | 0.0223 | 2.527 to 3.023 | 0.0077 to 0.0359 |

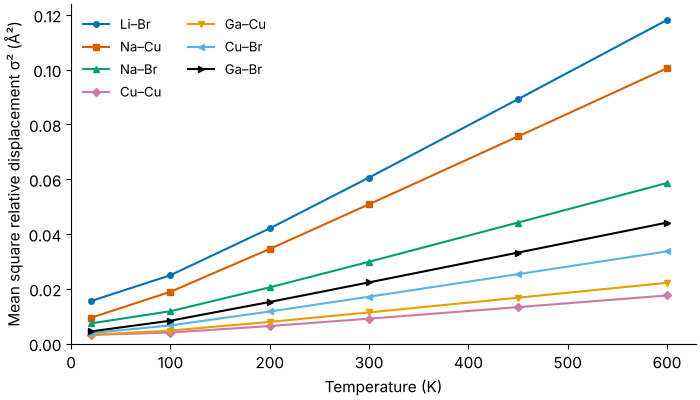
The mean σ² of each kind of near contact in S4. A stiff bond has a small value that rises slowly.

### Pair distribution

Every pair within 13.5 Å adds a Gaussian of variance σ² at its distance. With ρᵢⱼ(r) the pairs of two elements per Å and per atom, each counted from both of its atoms, ρ the atoms per Å³ and w an element's weight, G(r) = Σ wᵢ·wⱼ·ρᵢⱼ(r)/(⟨w⟩²·r) − 4πr·ρ. Here ρ = 1/24.409. For X-rays w is taken as the atomic number, and for neutrons it is the natural element's scattering length in pymatgen's table. That length is negative for Li, whose pairs with the other elements give negative peaks. At 300 K, in 1/Å²:

| r (Å) | X-rays | neutrons |
| --- | --- | --- |
| 1.20 | −0.62 | −0.62 |
| 1.30 | −0.67 | −0.67 |
| 1.40 | −0.72 | −0.72 |
| 1.50 | −0.77 | −0.77 |
| 1.60 | −0.82 | −0.82 |
| 1.70 | −0.87 | −0.88 |
| 1.80 | −0.93 | −0.93 |
| 1.90 | −0.98 | −0.98 |
| 2.00 | −1.02 | −1.03 |
| 2.10 | −1.06 | −1.07 |
| 2.20 | −0.93 | −0.93 |
| 2.30 | −0.17 | −0.03 |
| 2.40 | 0.92 | 1.23 |
| 2.50 | 0.92 | 1.02 |
| 2.60 | 0.31 | 0.14 |
| 2.70 | 0.02 | −0.13 |
| 2.80 | −0.05 | −0.02 |
| 2.90 | −0.16 | 0.00 |
| 3.00 | −0.38 | −0.20 |
| 3.10 | −0.64 | −0.50 |
| 3.20 | −0.83 | −0.74 |
| 3.30 | −0.88 | −0.80 |
| 3.40 | −0.73 | −0.66 |
| 3.50 | −0.34 | −0.29 |
| 3.60 | 0.36 | 0.35 |
| 3.70 | 1.23 | 1.14 |
| 3.80 | 1.97 | 1.82 |
| 3.90 | 2.30 | 2.13 |
| 4.00 | 2.17 | 2.02 |
| 4.10 | 1.69 | 1.58 |
| 4.20 | 1.06 | 1.00 |
| 4.30 | 0.48 | 0.46 |
| 4.40 | 0.03 | 0.04 |
| 4.50 | −0.26 | −0.22 |
| 4.60 | −0.45 | −0.39 |
| 4.70 | −0.56 | −0.48 |
| 4.80 | −0.63 | −0.54 |
| 4.90 | −0.69 | −0.60 |
| 5.00 | −0.78 | −0.71 |
| 5.10 | −0.91 | −0.85 |
| 5.20 | −1.04 | −1.00 |
| 5.30 | −1.14 | −1.11 |
| 5.40 | −1.18 | −1.17 |
| 5.50 | −1.13 | −1.12 |
| 5.60 | −0.97 | −0.96 |
| 5.70 | −0.70 | −0.70 |
| 5.80 | −0.35 | −0.34 |
| 5.90 | 0.03 | 0.04 |
| 6.00 | 0.35 | 0.37 |
| 6.10 | 0.55 | 0.58 |
| 6.20 | 0.63 | 0.66 |
| 6.30 | 0.65 | 0.68 |
| 6.40 | 0.67 | 0.70 |
| 6.50 | 0.74 | 0.75 |
| 6.60 | 0.85 | 0.82 |
| 6.70 | 0.98 | 0.91 |
| 6.80 | 1.07 | 0.96 |
| 6.90 | 1.11 | 0.96 |
| 7.00 | 1.04 | 0.88 |
| 7.10 | 0.84 | 0.68 |
| 7.20 | 0.49 | 0.35 |
| 7.30 | 0.04 | −0.07 |
| 7.40 | −0.41 | −0.49 |
| 7.50 | −0.77 | −0.83 |
| 7.60 | −1.02 | −1.05 |
| 7.70 | −1.13 | −1.15 |
| 7.80 | −1.13 | −1.15 |
| 7.90 | −1.05 | −1.06 |
| 8.00 | −0.92 | −0.93 |

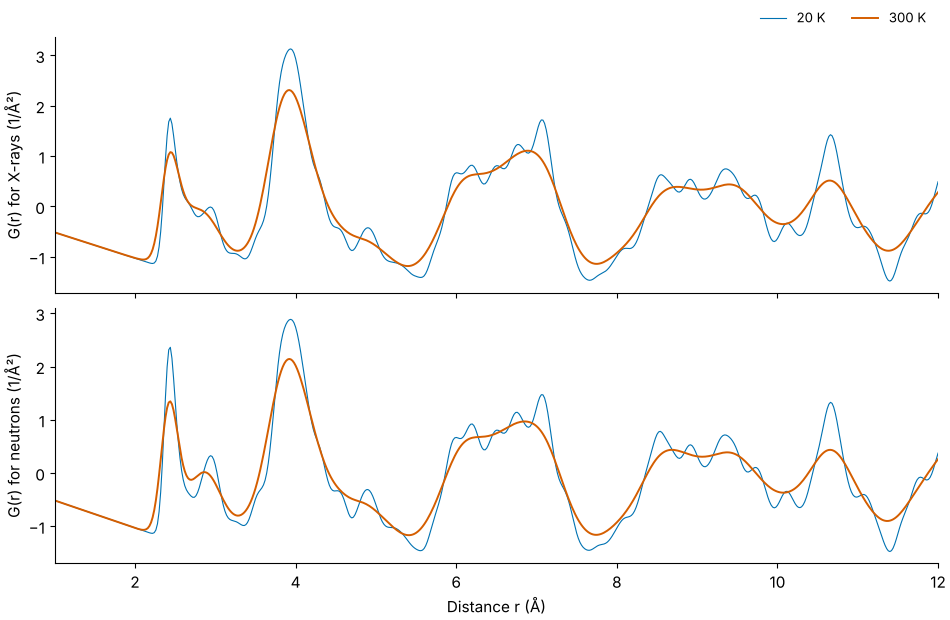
The reduced pair distribution function of S4 at 20 and 300 K, weighted for X-rays and for neutrons. The peaks' widths come from harmonic vibration alone, with no instrument's blur.

### Kinetic energies and isotopes

An atom's kinetic energy K is half of its share of every mode's energy, and its mean force constant is its mass times its mean square angular frequency. K exceeds the classical 3kT/2 by an amount that, when hot, goes as the force constant over the mass, so among one element's sites the stiffest draws the heavy isotopes most. Modes too soft to count elsewhere are given their classical energy here. For a nominal isotope one unit heavier than the element's mean mass m, whether or not it has one, ln β = (K/kT − 3/2)/(m + 1), to first order in the mass. For the first site below at 300 K that is (41.865/25.852 − 1.5)/(6.94 + 1) = 15.04×10⁻³. Between two phases at equilibrium the difference of their 1000 ln β is the vibrational part of the fractionation, per thousand. In the heaviest elements the nucleus's size matters more.

| Element | Atoms | Nearest neighbour (Å) | K at 20 K (meV) | K at 300 K | K at 600 K | Force constant (N/m) | 1000 ln β at 300 K | At 600 K |
| --- | --- | --- | --- | --- | --- | --- | --- | --- |
| Li | 1 | 2.661 | 18.623 | 41.865 | 79.121 | 17 | 15.04 | 3.81 |
| Li | 1 | 2.532 | 22.230 | 43.265 | 79.847 | 25 | 21.86 | 5.58 |
| Li | 1 | 2.567 | 20.958 | 42.722 | 79.564 | 22 | 19.21 | 4.89 |
| Li | 1 | 2.622 | 17.127 | 41.806 | 79.100 | 17 | 14.75 | 3.76 |
| Li | 1 | 2.585 | 21.105 | 42.745 | 79.575 | 22 | 19.33 | 4.92 |
| Li | 1 | 2.525 | 21.736 | 43.523 | 79.997 | 27 | 23.12 | 5.95 |
| Li | 1 | 2.636 | 20.713 | 42.571 | 79.485 | 21 | 18.48 | 4.70 |
| Na | 1 | 2.849 | 12.471 | 40.268 | 78.307 | 27 | 2.40 | 0.61 |
| Na | 1 | 2.767 | 14.286 | 40.741 | 78.548 | 36 | 3.17 | 0.80 |
| Na | 1 | 2.822 | 14.183 | 40.622 | 78.486 | 34 | 2.97 | 0.75 |
| Na | 1 | 2.841 | 12.609 | 40.271 | 78.308 | 27 | 2.41 | 0.61 |
| Na | 1 | 2.832 | 14.351 | 40.668 | 78.510 | 35 | 3.05 | 0.77 |
| Na | 1 | 2.817 | 12.297 | 40.252 | 78.299 | 27 | 2.38 | 0.60 |
| Na | 1 | 2.824 | 14.668 | 40.749 | 78.551 | 36 | 3.18 | 0.80 |
| Na | 1 | 2.887 | 12.093 | 40.160 | 78.252 | 25 | 2.23 | 0.56 |
| Cu | 1 | 2.360 | 8.979 | 39.829 | 78.088 | 54 | 0.63 | 0.16 |
| Cu | 1 | 2.407 | 8.477 | 39.645 | 77.993 | 44 | 0.52 | 0.13 |
| Cu | 1 | 2.441 | 11.263 | 40.109 | 78.227 | 68 | 0.80 | 0.20 |
| Cu | 1 | 2.397 | 9.753 | 39.829 | 78.086 | 54 | 0.63 | 0.16 |
| Cu | 1 | 2.415 | 8.564 | 39.585 | 77.962 | 41 | 0.48 | 0.12 |
| Cu | 1 | 2.419 | 12.010 | 40.342 | 78.346 | 80 | 0.94 | 0.24 |
| Cu | 1 | 2.431 | 8.623 | 39.566 | 77.952 | 40 | 0.47 | 0.12 |
| Cu | 1 | 2.378 | 9.021 | 39.793 | 78.068 | 52 | 0.61 | 0.15 |
| Ga | 1 | 2.397 | 10.769 | 40.079 | 78.213 | 73 | 0.71 | 0.18 |
| Ga | 1 | 3.005 | 6.595 | 39.200 | 77.768 | 23 | 0.23 | 0.06 |
| Ga | 1 | 2.548 | 9.411 | 39.719 | 78.030 | 53 | 0.51 | 0.13 |
| Ga | 1 | 2.458 | 9.876 | 39.839 | 78.091 | 59 | 0.58 | 0.15 |
| Ga | 1 | 2.419 | 10.567 | 40.004 | 78.175 | 69 | 0.67 | 0.17 |
| Ga | 1 | 2.974 | 5.833 | 39.126 | 77.731 | 19 | 0.19 | 0.05 |
| Ga | 1 | 2.436 | 13.161 | 40.592 | 78.474 | 102 | 0.99 | 0.25 |
| Br | 1 | 2.646 | 8.170 | 39.409 | 77.873 | 40 | 0.30 | 0.08 |
| Br | 1 | 2.542 | 8.420 | 39.507 | 77.923 | 47 | 0.35 | 0.09 |
| Br | 1 | 2.617 | 8.237 | 39.456 | 77.897 | 43 | 0.32 | 0.08 |
| Br | 1 | 2.409 | 9.249 | 39.676 | 78.008 | 57 | 0.43 | 0.11 |
| Br | 1 | 2.451 | 8.300 | 39.491 | 77.914 | 45 | 0.34 | 0.09 |
| Br | 1 | 2.370 | 9.814 | 39.789 | 78.065 | 65 | 0.48 | 0.12 |
| Br | 1 | 2.447 | 8.516 | 39.505 | 77.922 | 46 | 0.35 | 0.09 |
| Br | 1 | 2.591 | 8.415 | 39.492 | 77.915 | 46 | 0.34 | 0.09 |
| Br | 1 | 2.415 | 8.517 | 39.577 | 77.958 | 51 | 0.38 | 0.10 |
| Br | 1 | 2.582 | 8.072 | 39.416 | 77.876 | 41 | 0.30 | 0.08 |
| Br | 1 | 2.655 | 7.319 | 39.320 | 77.828 | 35 | 0.26 | 0.07 |
| Br | 1 | 2.532 | 8.143 | 39.460 | 77.899 | 44 | 0.33 | 0.08 |
| Br | 1 | 2.441 | 9.728 | 39.788 | 78.066 | 65 | 0.48 | 0.12 |
| Br | 1 | 2.498 | 8.522 | 39.506 | 77.922 | 46 | 0.35 | 0.09 |
| Br | 1 | 2.547 | 7.602 | 39.374 | 77.856 | 38 | 0.28 | 0.07 |
| Br | 1 | 2.421 | 10.330 | 39.888 | 78.115 | 71 | 0.53 | 0.13 |
| Br | 1 | 2.433 | 10.519 | 39.892 | 78.117 | 71 | 0.53 | 0.13 |
| Br | 1 | 2.431 | 9.567 | 39.719 | 78.029 | 60 | 0.45 | 0.11 |
| Br | 1 | 2.661 | 8.118 | 39.410 | 77.873 | 40 | 0.30 | 0.08 |
| Br | 1 | 2.360 | 9.189 | 39.717 | 78.029 | 60 | 0.45 | 0.11 |
| Br | 1 | 2.598 | 8.799 | 39.565 | 77.952 | 50 | 0.38 | 0.09 |
| Br | 1 | 2.683 | 7.564 | 39.344 | 77.840 | 36 | 0.27 | 0.07 |
| Br | 1 | 2.526 | 8.221 | 39.465 | 77.902 | 44 | 0.33 | 0.08 |
| Br | 1 | 2.407 | 9.239 | 39.669 | 78.004 | 57 | 0.43 | 0.11 |
| Br | 1 | 2.378 | 10.136 | 39.864 | 78.103 | 69 | 0.52 | 0.13 |
| Br | 1 | 2.467 | 9.510 | 39.707 | 78.023 | 59 | 0.44 | 0.11 |
| Br | 1 | 2.412 | 9.603 | 39.707 | 78.023 | 59 | 0.44 | 0.11 |
| Br | 1 | 2.572 | 8.602 | 39.534 | 77.936 | 48 | 0.36 | 0.09 |
| Br | 1 | 2.657 | 8.186 | 39.421 | 77.879 | 41 | 0.31 | 0.08 |
| Br | 1 | 2.567 | 8.269 | 39.464 | 77.901 | 44 | 0.33 | 0.08 |

## Limits

As a test, six supercells were drawn from the harmonic phonons' own distribution of displacements, with zero-point motion. This is the rms force that the harmonic constants miss in them, as a share of the whole, at the first of 100, 300 and 600 K where it passes 40%. The test's supercell is smaller than the phonons', and has harmonic constants of its own. A large share need not shift an element's mean frequency much.

| T (K) | All atoms of S4 | Li | Na | Cu | Ga | Br |
| --- | --- | --- | --- | --- | --- | --- |
| 100 | 41% | 66% | 27% | 35% | 27% | 39% |

The motion is harmonic, so the peaks are symmetric. These values have no error bar of their own. For these phonons DFT's structure of S4 was relaxed afresh in the learned potential, which changed it by 0.9% in volume and up to 0.37 Å in an atom's place. The phonons are those of the result, which can differ from the search's structure too. In S4 41% of the rms force at 100 K isn't harmonic, so its values at that temperature and above are rough. No separate long-range electric term is added to the phonons, so the splitting of longitudinal from transverse optical modes is missing at Γ and rough near it. The Li–Br shell has no clear end, as the next distance after 2.991 Å is 3.115 Å. The Ga–Br shell has no clear end, as the next distance after 3.023 Å is 3.135 Å.
